# The electronic properties of each polymorph of Yb2Os3S8O24

The nominal charges in Yb2Os3S8O24 are Yb +2, Os +4, S +4 and O -2. A search with a learned interatomic potential found its low states, of which a few were chosen to stand for the rest. The states were relaxed in DFT (VASP 6.6.1, r²SCAN+rVV10, PAW, a cutoff of 600 eV, no spin-orbit coupling and no U), keeping their symmetry. They were picked by the potential's energies, as the lowest states of the close polymorphs and of some unlike ones, so some low states are left out. The relaxations used a coarser k-mesh than the final energies and bands. Spins started parallel, so other magnetic orders weren't tried here. A structure is given by its space group, its conventional cell in Å and degrees, and one atom of each site, with its Wyckoff position and fractional coordinates. Wave vectors and meshes refer to the primitive cell that was calculated, which isn't always the one printed. An atom's neighbours are those within 1.2 times the distance of its nearest, with each distance scaled by the two atoms' covalent radii, and any within the sum of those radii.

The states, with their space group (at a looser tolerance than in the listed structures), their energy in meV per atom above the lowest in DFT and in the learned potential, their volume in Å³/atom, and their r²SCAN+rVV10 gap in eV:
S4 (an ordered state), P1: 0.0, +7.9, 13.86, metal, not fully relaxed, spin-polarised
S1 (an ordered state), P-1: +0.4, 0.0, 13.30, metal, not fully relaxed, spin-polarised
S10 (an ordered state), P1: +1.8, +18.0, 13.88, metal, not fully relaxed, spin-polarised
S3 (an ordered state), P1: +6.4, +6.8, 13.68, metal, not fully relaxed, spin-polarised
S8 (an ordered state), P1: +6.8, +14.2, 14.37, metal, spin-polarised
S5 (an ordered state), P1: +8.8, +9.9, 14.42, metal, spin-polarised
S6 (an ordered state), P1: +12.1, +10.4, 13.19, metal, not fully relaxed, spin-polarised
S12 (an ordered state), P1: +14.4, +20.7, 14.10, metal, not fully relaxed, spin-polarised

The polymorphs in DFT, with the static energy of the lowest state calculated for each, in meV per atom above the lowest of all and then against the competing mixture:
S4: 0.0, +76.0
S1: +0.4, +76.4
S10: +1.8, +77.8
S3: +6.4, +82.4
S8: +6.8, +82.8
S5: +8.8, +84.8
S6: +12.1, +88.1
S12: +14.4, +90.4
With the potential's free energies shifted by DFT, the lowest polymorph with DFT and its free energy above the products in meV per atom are S4 at +77.3 at 100 K, S10 at +82.5 at 300 K, S10 at +111.7 at 450 K, S10 at +141.2 at 600 K and S10 at +219.7 at 900 K.

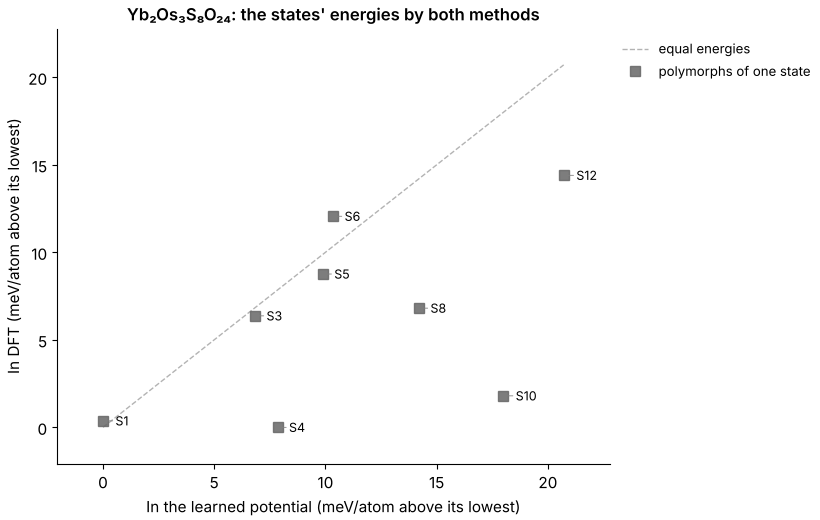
The static energies of the 8 states calculated in r²SCAN+rVV10 against the learned potential's, by polymorph. DFT puts S4 lowest, and the potential's lowest of these, S1, 0.4 meV/atom above it. After a common shift the two differ by 5.6 meV/atom, as a root mean square.

## Each polymorph's properties

The polymorphs' properties are for static structures, with no thermal expansion and no shift of the gap by vibrations.

Polymorph S1, which is taken as one ordered structure:
volume: 13.30 Å³/atom
share that is metallic: 1.00
r²SCAN+rVV10 gap: 0.000 eV
net moment: 0.021 μB/atom
density of states at the Fermi level: 0.285 per eV and atom

Polymorph S10, which is taken as one ordered structure:
volume: 13.88 Å³/atom
share that is metallic: 1.00
r²SCAN+rVV10 gap: 0.000 eV
net moment: 0.040 μB/atom
density of states at the Fermi level: 0.207 per eV and atom

Polymorph S3, which is taken as one ordered structure:
volume: 13.68 Å³/atom
share that is metallic: 1.00
r²SCAN+rVV10 gap: 0.000 eV
net moment: 0.030 μB/atom
density of states at the Fermi level: 0.250 per eV and atom

Polymorph S8, which is taken as one ordered structure:
volume: 14.37 Å³/atom
share that is metallic: 1.00
r²SCAN+rVV10 gap: 0.000 eV
net moment: 0.078 μB/atom
density of states at the Fermi level: 0.225 per eV and atom

Polymorph S5, which is taken as one ordered structure:
volume: 14.42 Å³/atom
share that is metallic: 1.00
r²SCAN+rVV10 gap: 0.000 eV
net moment: 0.054 μB/atom
density of states at the Fermi level: 0.203 per eV and atom

Polymorph S6, which is taken as one ordered structure:
volume: 13.19 Å³/atom
share that is metallic: 1.00
r²SCAN+rVV10 gap: 0.000 eV
net moment: 0.064 μB/atom
density of states at the Fermi level: 0.243 per eV and atom

Polymorph S12, which is taken as one ordered structure:
volume: 14.10 Å³/atom
share that is metallic: 1.00
r²SCAN+rVV10 gap: 0.000 eV
density of states at the Fermi level: 0.221 per eV and atom

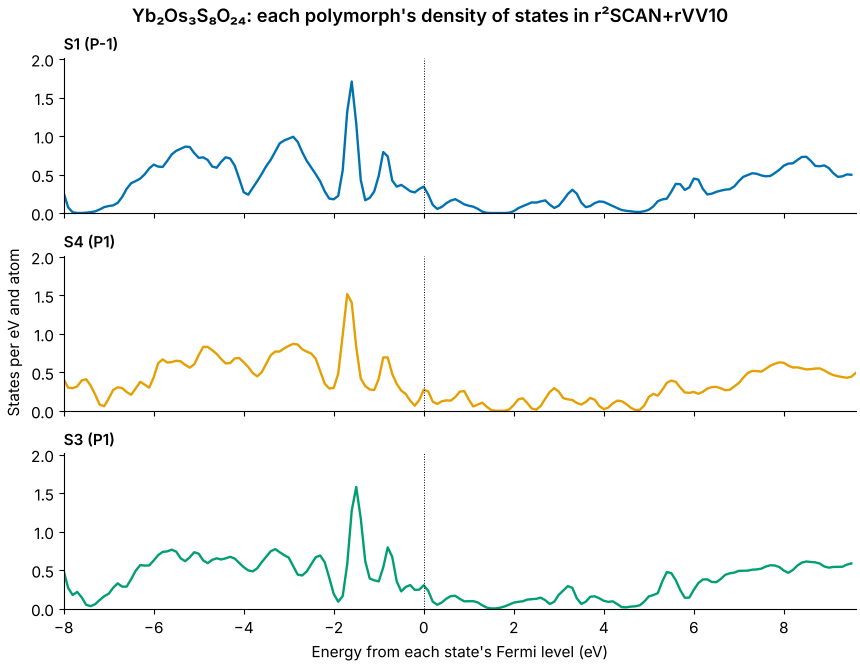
The density of states of S1, S4 and S3, the lowest 3 polymorphs in the potential at 300 K that have DFT. Each state's Fermi level is put at 0, and each is smeared by 0.1 eV.
